# Inelastic neutron scattering: Eu3LuMg, polymorph F2

Eu3LuMg is treated as an alloy, with no charges.

The phonons here are calculated in the learned interatomic potential that was used for the structure search.

A neutron that creates a phonon loses that phonon's energy, so the scattering at each momentum transfer Q maps the spectrum. For one mode of angular frequency ω and eigenvector e, the strength is |Σ b·exp(−Q·U·Q/2)·(Q·e)/√m|²·(n + 1)·ħ/(2ω). Σ runs over the primitive cell's N atoms, b is the natural element's coherent scattering length in pymatgen's table, U the atom's mean square displacement, m its mass and n the mode's occupation. The dynamical matrix is taken at Q with the atoms' positions in its phases, so e already holds the phase factor through which the atoms interfere. S(Q, E) is the sum of the strengths in an energy bin, averaged over the directions of Q, and divided by N and by the bin's width. Modes under 0.1 THz are left out.

Polymorph F2's values are those of ordering F2-1 (Aem2, 30 atoms) alone. It stands for 100% of the weight at 300 K, which is its own and that of any other orderings that weren't calculated and are assigned to it. It is periodic, so disorder among the sites isn't included.

## Polymorph F2

The phonons are the learned potential's, from a supercell of 1200 atoms. In each of 40 shells of Q, 0.25 1/Å thick, 100 vectors were drawn at random. The table gives S(Q, E) in thousandths of fm² per meV and atom, averaged over ranges of Q in 1/Å. Empty rows are skipped. Below the optical modes the scattering comes from few of the vectors, and is the least sure. Warming fills the low modes, but its thermal factor also weakens every one-phonon line, so the warm spectrum can lie under the cold one at high energies.

| Energy (meV) | 20 K, Q 0 to 2 | 20 K, Q 2 to 4 | 20 K, Q 4 to 6 | 20 K, Q 6 to 8 | 20 K, Q 8 to 10 | 300 K, Q 2 to 10 |
| --- | --- | --- | --- | --- | --- | --- |
| 0.0 to 0.7 | 0.1 | 16.0 | 0.9 | 12.7 | 50.1 | 100.2 |
| 0.7 to 1.3 | 2.6 | 22.6 | 67.5 | 46.9 | 212.4 | 400.8 |
| 1.3 to 2.0 | 6.8 | 47.2 | 146.4 | 179.6 | 244.1 | 660.6 |
| 2.0 to 2.7 | 3.1 | 50.8 | 116.4 | 255.5 | 376.4 | 654.3 |
| 2.7 to 3.3 | 5.7 | 69.0 | 132.3 | 325.3 | 387.4 | 665.9 |
| 3.3 to 4.0 | 6.5 | 73.7 | 152.6 | 351.9 | 473.8 | 659.7 |
| 4.0 to 4.6 | 15.3 | 100.5 | 229.7 | 473.8 | 732.0 | 840.7 |
| 4.6 to 5.3 | 16.3 | 119.1 | 289.0 | 554.1 | 866.4 | 910.3 |
| 5.3 to 6.0 | 16.9 | 131.9 | 320.6 | 588.3 | 902.4 | 908.7 |
| 6.0 to 6.6 | 16.6 | 134.2 | 339.1 | 584.8 | 945.8 | 868.9 |
| 6.6 to 7.3 | 15.8 | 126.0 | 331.7 | 563.3 | 880.1 | 777.9 |
| 7.3 to 8.0 | 12.2 | 105.3 | 269.4 | 465.3 | 707.8 | 612.4 |
| 8.0 to 8.6 | 10.4 | 81.8 | 224.4 | 373.7 | 564.8 | 452.9 |
| 8.6 to 9.3 | 11.6 | 79.1 | 233.3 | 400.7 | 628.3 | 441.6 |
| 9.3 to 9.9 | 11.6 | 82.3 | 232.8 | 437.2 | 692.0 | 435.4 |
| 9.9 to 10.6 | 5.7 | 35.0 | 111.0 | 208.6 | 310.3 | 204.7 |
| 10.6 to 11.3 | 2.3 | 12.2 | 35.6 | 72.9 | 100.8 | 80.5 |
| 11.3 to 11.9 | 1.7 | 10.2 | 27.8 | 57.9 | 83.8 | 64.3 |
| 11.9 to 12.6 | 3.1 | 17.4 | 40.8 | 82.0 | 131.4 | 92.2 |
| 12.6 to 13.3 | 1.0 | 5.5 | 15.1 | 26.2 | 35.5 | 28.6 |
| 13.3 to 13.9 | 2.3 | 11.0 | 31.8 | 60.0 | 86.4 | 62.9 |
| 13.9 to 14.6 | 0.7 | 3.3 | 8.3 | 16.5 | 22.9 | 16.6 |
| 15.2 to 15.9 | 0.4 | 2.4 | 6.3 | 6.1 | 9.7 | 4.6 |
| 15.9 to 16.6 | 0.9 | 6.6 | 20.6 | 29.1 | 35.8 | 16.7 |
| 16.6 to 17.2 | 1.7 | 10.0 | 23.8 | 39.4 | 51.9 | 21.5 |
| 17.2 to 17.9 | 0.8 | 4.5 | 12.7 | 20.5 | 28.7 | 10.8 |
| 17.9 to 18.6 | 1.0 | 5.5 | 9.8 | 19.1 | 30.4 | 10.1 |
| 18.6 to 19.2 | 5.1 | 30.6 | 75.4 | 134.8 | 184.5 | 89.2 |
| 19.2 to 19.9 | 12.5 | 80.7 | 198.2 | 355.0 | 488.5 | 208.1 |
| 19.9 to 20.6 | 1.5 | 11.0 | 30.2 | 41.7 | 58.1 | 25.7 |
| 20.6 to 21.2 | 0.6 | 4.9 | 10.0 | 15.4 | 31.7 | 9.2 |
| 21.2 to 21.9 | 3.8 | 20.1 | 51.4 | 90.7 | 128.7 | 56.6 |
| 21.9 to 22.5 | 10.2 | 59.7 | 144.2 | 253.2 | 358.9 | 164.4 |
| 22.5 to 23.2 | 1.0 | 5.0 | 16.6 | 29.1 | 30.5 | 14.1 |
| 23.9 to 24.5 | 0.1 | 0.4 | 0.3 | 0.7 | 3.5 | 0.9 |
| 24.5 to 25.2 | 6.3 | 40.0 | 98.8 | 182.0 | 262.7 | 118.7 |
| 25.2 to 25.9 | 2.7 | 17.2 | 47.1 | 76.3 | 99.5 | 49.7 |

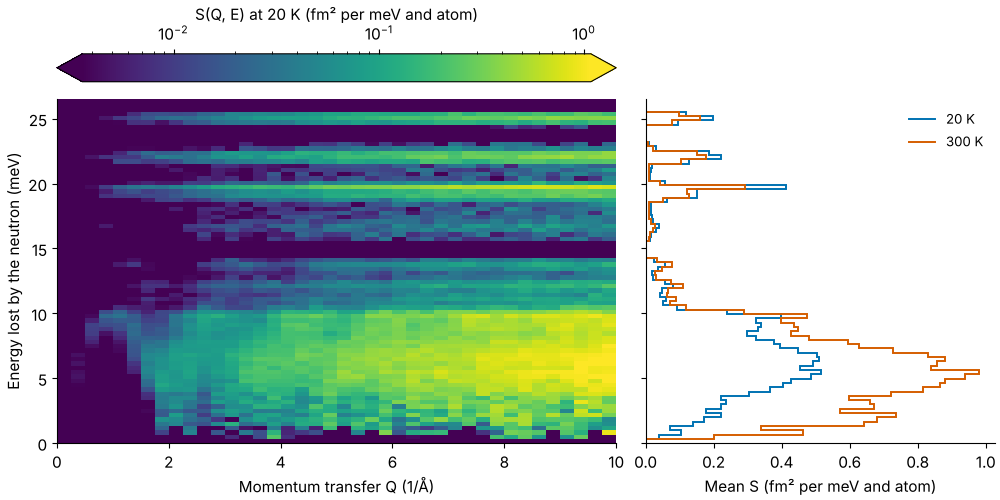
The coherent one-phonon scattering by a powder of F2 at 20 K (left, on a logarithmic scale), and its mean over Q from 2 to 10 1/Å at two temperatures (right). The speckle comes from sampling 100 vectors in each shell of Q.

These are the peaks of the mean spectrum at 20 K. A peak is a bin, 0.33 meV wide, that stands over three combined standard errors above the dip between it and any higher one. The search starts after the first bin that lies wholly above 0.1 THz, and at most the ten highest are listed.

| Energy (meV) | THz | S (fm² per meV and atom) | Standard error of S over ten batches of directions |
| --- | --- | --- | --- |
| 5.5 | 1.32 | 0.5163 | ±0.0147 |
| 6.5 | 1.56 | 0.5105 | ±0.0080 |
| 9.8 | 2.36 | 0.3980 | ±0.0088 |
| 12.1 | 2.93 | 0.0798 | ±0.0022 |
| 13.8 | 3.33 | 0.0579 | ±0.0026 |
| 16.7 | 4.05 | 0.0395 | ±0.0029 |
| 19.7 | 4.77 | 0.4116 | ±0.0076 |
| 22.0 | 5.33 | 0.2220 | ±0.0071 |
| 25.0 | 6.05 | 0.1966 | ±0.0047 |

## Limits

The bars cover the sampling alone. Incoherent scattering, absorption, scattering by several phonons and the modes' widths are left out, as is which Q and E an instrument can reach. For these phonons DFT's structure of F2 was relaxed afresh in the learned potential, which changed it by 6.5% in volume and up to 0.14 Å in an atom's place. The phonons are those of the result, which can differ from the search's structure too. Neutrons are strongly absorbed by natural Eu, and that absorption is left out. The potential has no spins, and magnetic scattering is left out. The scattering length of Eu is complex and depends on energy, and one real number is used for it.
